# Native point defects: CeTm3Ga2, polymorph F1

CeTm3Ga2 is treated as an alloy, with no charges.

## The set-up

The host is state S942, which belongs to polymorph F1. Its space group is Pmma, with 12 atoms in its smallest cell. Only one of the polymorph's orderings was used, and it stands for orderings with under 1% of the weight at 300 K.

Each defect is put in a supercell of 60 atoms, whose edges are 10.92, 12.01 and 12.05 Å and whose angles are 85.5°, 107.0° and 108.0°. A defect lies 10.92 Å from its nearest image. The supercell's vectors are the rows (0, 1, −1), (−2, −1, 0) and (−1, 1, 1) in the small cell's. The cell is held at the perfect crystal's size and shape, as suits a dilute defect, and all the atoms move, with no symmetry imposed.

The energies are from VASP in r²SCAN+rVV10, with plane waves to 420 eV and lighter PAW datasets than the crystal's own relaxation had, as is usual for supercells. The supercell's k-mesh is 2×2×2, with a Gaussian smearing of 0.1 eV. The atoms are relaxed on it. A mesh with one more point along each axis then gives the energies that are used, and the difference measures their error. VASP's output for the small cell, with these settings, ended as follows.

```
       N       E                     dE             d eps       ncg     rms          rms(c)
...
DAV:  20    -0.320406713373E+03   -0.50619E-03   -0.21269E-03 19912   0.159E-01    0.103E-01
DAV:  21    -0.320407010688E+03   -0.29732E-03   -0.99864E-04 17496   0.974E-02    0.689E-02
DAV:  22    -0.320407138265E+03   -0.12758E-03   -0.35884E-04 18768   0.555E-02    0.821E-02
DAV:  23    -0.320407176084E+03   -0.37819E-04   -0.11608E-04 16916   0.384E-02    0.683E-02
DAV:  24    -0.320407226556E+03   -0.50472E-04   -0.12874E-04 15656   0.388E-02    0.369E-02
DAV:  25    -0.320407239058E+03   -0.12502E-04   -0.66915E-05 15640   0.273E-02    0.157E-02
DAV:  26    -0.320407247994E+03   -0.89355E-05   -0.30429E-05 12720   0.178E-02    0.888E-03
DAV:  27    -0.320407253143E+03   -0.51493E-05   -0.14673E-05 11584   0.138E-02
   1 F= -.32040725E+03 E0= -.32038828E+03  d E =-.379430E-01  mag=     4.2912

  free  energy   TOTEN  =      -320.40725314 eV
  energy  without entropy=     -320.36931010  energy(sigma->0) =     -320.38828162
```

The perfect supercell's runs took 235 min of wall time on 16 CPU cores. VASP's last iterations for it, and its energy in eV, were these.

```
       N       E                     dE             d eps       ncg     rms          rms(c)
...
DAV:  51    -0.160206793129E+04   -0.67658E-02   -0.74001E-03 13096   0.141E-01    0.107E+00
DAV:  52    -0.160204387211E+04    0.24059E-01   -0.19712E-01 14240   0.625E-01    0.137E+00
DAV:  53    -0.160205616368E+04   -0.12292E-01   -0.32627E-02 16128   0.321E-01    0.131E+00
DAV:  54    -0.160205793786E+04   -0.17742E-02   -0.40990E-03 14736   0.897E-02    0.128E+00
DAV:  55    -0.160205781552E+04    0.12234E-03   -0.74425E-04 11752   0.493E-02    0.130E+00
DAV:  56    -0.160205784837E+04   -0.32850E-04   -0.15192E-04  8896   0.268E-02
   1 F= -.16020578E+04 E0= -.16019670E+04  d E =-.181763E+00  mag=    22.9728

  free  energy   TOTEN  =     -1602.05784837 eV
  energy  without entropy=    -1601.87608576  energy(sigma->0) =    -1601.96696706
```

With the second sampling of k, which measures the error of the first, it gave this.

```
   1 F= -.16019336E+04 E0= -.16018409E+04  d E =-.185334E+00  mag=    20.2448
```

With these settings the largest force in the small cell was 0.010 eV/Å, so its atoms were relaxed again, which left 0.011 eV/Å on a 7×5×4 mesh. All the work on the small cell took 16 min of wall time on 16 CPU cores. The perfect supercell's energy is −1601.9670 eV, or −26.6994 eV per atom, against −320.3883/12 = −26.6990 from the small cell on that mesh. On the denser mesh the supercell's is −1601.8409 eV, which is the one that the defects are compared with. The 4f electrons of Tm are held in the core. The ions' moments start parallel. No Hubbard term is added.

A defect's formation energy is

E_f = E_defect − E_perfect − Σ n_i μ_i,

where n_i atoms of element i are added from a reservoir at the chemical potential μ_i. With no gap to speak of in these runs, the electrons screen any charge, so only neutral cells are needed.

## The chemical potentials

The potentials must add up to the crystal's energy, and mustn't be so high that another phase would grow instead. From the competing phases that the structure search had relaxed in its learned potential, those that bound this region were picked, with the pure elements, and calculated with the supercells' settings. Each takes the form that that potential puts lowest at 0 K, or a nearly equal one, so molecular elements are solids or lone molecules with no thermal energy. A phase marked as estimated was too large, didn't finish or ended in a false electronic state, and keeps the height that the learned potential gives it against the calculated ones. A phase whose cell had already been relaxed in DFT, for the crystal's stability, keeps that cell, and only its atoms move.

VASP's last line for each phase is this, with the cell that it's for.

```
Tm2             1 F= -.69757114E+02 E0= -.69750169E+02  d E =-.138897E-01
Ga4             1 F= -.44131874E+02 E0= -.44129737E+02  d E =-.427402E-02
Ce1             1 F= -.30602709E+02 E0= -.30599173E+02  d E =-.707159E-02  mag=    -0.0002
Ce4Ga4Tm2       1 F= -.24113950E+03 E0= -.24110354E+03  d E =-.719318E-01  mag=     2.6524
```

A phase's energy is its E0 over its atoms, and its formation energy is that less the pure elements' in the same proportions. For the crystal that is −26.6990 − (0.3333 × (−11.0324) + 0.1667 × (−30.5992) + 0.5000 × (−34.8751)) = −0.484 eV per atom.

| Phase | Space group | Energy (eV/atom) | Formation energy (eV/atom) | In the learned potential | Source | Wall time |
|---|---|---|---|---|---|---|
| Ce₂Ga | Pnma | −24.5201 | −0.443 | −0.443 | estimated |  |
| Tm | P6_3/mmc | −34.8751 | 0.000 | 0.000 | DFT | 2 min on 16 CPU cores, with the cell's relaxation |
| Ga | Cmce | −11.0324 | 0.000 | 0.000 | DFT | 6 min on 16 CPU cores, with the cell's relaxation |
| Ce | Fm-3m | −30.5992 | 0.000 | 0.000 | DFT | 1 min on 16 CPU cores, with the cell held |
| Ce₂TmGa₂ | P4/mbm | −24.1104 | −0.483 | −0.556 | DFT | 42 min on 16 CPU cores, with the cell's relaxation |
| CeTm₃Ga₂ | Pmma | −26.6990 | −0.484 |  | DFT |  |

A choice has to be made, and the one made here is to raise every other phase by those 63 meV per atom. The crystal then just touches that mixture, and the potentials can move only as far as the mixture's own can. This describes a metastable crystal that is kept from splitting, and a potential can exceed its pure element's by that much.

Writing Δμ for a potential less the pure element's, the crystal requires 0.3333 Δμ(Ga) + 0.1667 Δμ(Ce) + 0.5000 Δμ(Tm) = −0.484 eV. The region's corners are these, in eV.

| Δμ(Ga) | Δμ(Ce) | Δμ(Tm) | Phases that it touches |
|---|---|---|---|

Two conditions are followed in full, each the mean of the corners at one extreme.

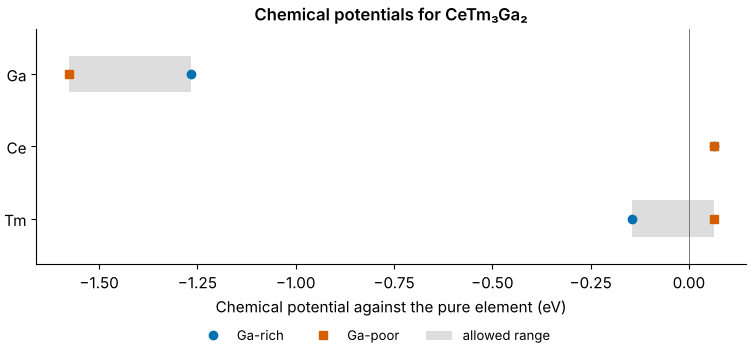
The range over which each element's chemical potential can vary, and its values under the two conditions that are used. The ranges aren't independent, since the potentials must add up to the crystal's own energy.

## Choosing each defect's site

The small cell has 6 distinct sites. Its vectors are (0.000, −5.095, 0.000), (−6.361, 0.000, 0.000) and (0.000, 0.000, −8.880) Å.

| Site | Fractional coordinates | In the small cell | Nearest atom (Å) |
|---|---|---|---|
| Ga1 | 0.000 0.750 0.160 | 2 |  |
| Ga2 | 0.500 0.250 0.325 | 2 |  |
| Ce1 | 0.000 0.500 0.500 | 2 |  |
| Tm1 | 0.500 0.750 0.333 | 2 |  |
| Tm2 | 0.000 0.750 0.834 | 2 |  |
| Tm3 | 0.500 0.000 0.000 | 2 |  |

No interstitial was tried. Every vacancy and antisite was first relaxed, shaken and neutral, in the potential PET-OMat, with the far atoms held, and the lowest site of each kind went on to DFT. The table gives the energy that it returned for each, in eV, with a star where the relaxation hadn't ended. The perfect supercell's was −274.051.

| Defect | Sites | Chosen |
|---|---|---|
| Ga vacancy | Ga1 −269.068; Ga2 −269.113 | Ga2 |
| Ga-on-Ce antisite | Ce1 −271.834 | Ce1 |
| Ga-on-Tm antisite | Tm1 −273.132; Tm2 −272.924; Tm3 −273.281 | Tm3 |
| Ce vacancy | Ce1 −267.400 | Ce1 |
| Ce-on-Ga antisite | Ga1 −275.044; Ga2 −275.085 | Ga2 |
| Ce-on-Tm antisite | Tm1 −275.452; Tm2 −275.291; Tm3 −275.279 | Tm1 |
| Tm vacancy | Tm1 −269.055; Tm2 −268.747; Tm3 −268.852 | Tm1 |
| Tm-on-Ga antisite | Ga1 −273.754; Ga2 −273.700 | Ga1 |
| Tm-on-Ce antisite | Ce1 −272.765 | Ce1 |

Together these 18 relaxations took 27 s of wall time on 60 CPU cores.

## The defects, one by one

Each energy's error bar adds these in quadrature, in this order: its change with the second sampling of k, and the energy that the optimiser still expected to gain, or that of the last three steps where a large force was left. The sum goes up to the next 0.01 eV, unless it's within 0.003 eV of the one below, and is never under 0.01 eV. In VASP's lines F is the free energy and E0 the energy without smearing, which is the one used, and the count of steps starts again whenever the program did.

### The Ga vacancy, on site Ga2

#### Charge 0

VASP printed this energy after each step of the relaxation, in eV, and then these last iterations.

```
   1 F= -.15875650E+04 E0= -.15874386E+04  d E =-.252717E+00  mag=    12.8309
   1 F= -.15877336E+04 E0= -.15876180E+04  d E =-.158773E+04  mag=    13.6395
   2 F= -.15878398E+04 E0= -.15877284E+04  d E =-.158784E+04  mag=    14.1551
   3 F= -.15878772E+04 E0= -.15877669E+04  d E =-.158788E+04  mag=    14.3636
   4 F= -.15879230E+04 E0= -.15878145E+04  d E =-.158792E+04  mag=    14.4688
   5 F= -.15879399E+04 E0= -.15878318E+04  d E =-.158794E+04  mag=    14.3470
   6 F= -.15879536E+04 E0= -.15878464E+04  d E =-.158795E+04  mag=    14.1821
   7 F= -.15879620E+04 E0= -.15878565E+04  d E =-.158796E+04  mag=    14.0024
   8 F= -.15879664E+04 E0= -.15878620E+04  d E =-.158797E+04  mag=    13.9070
   9 F= -.15879680E+04 E0= -.15878645E+04  d E =-.158797E+04  mag=    13.8141
  10 F= -.15879705E+04 E0= -.15878657E+04  d E =-.158797E+04  mag=    13.8571
  11 F= -.15879714E+04 E0= -.15878661E+04  d E =-.158797E+04  mag=    13.8917
   1 F= -.15879725E+04 E0= -.15878669E+04  d E =-.211027E+00  mag=    13.8747

       N       E                     dE             d eps       ncg     rms          rms(c)
...
DAV:   5    -0.158797387043E+04    0.12309E-01   -0.60703E-02 17730   0.597E-01    0.607E-01
DAV:   6    -0.158797409266E+04   -0.22223E-03   -0.15907E-02 16065   0.282E-01    0.533E-01
DAV:   7    -0.158797299294E+04    0.10997E-02   -0.67566E-03 15330   0.221E-01    0.350E-01
DAV:   8    -0.158797258158E+04    0.41135E-03   -0.44529E-03 15900   0.176E-01    0.257E-01
DAV:   9    -0.158797254972E+04    0.31867E-04   -0.29270E-03 15030   0.135E-01    0.224E-01
DAV:  10    -0.158797246010E+04    0.89616E-04   -0.92834E-04 10920   0.798E-02
   1 F= -.15879725E+04 E0= -.15878669E+04  d E =-.211027E+00  mag=    13.8747

  free  energy   TOTEN  =     -1587.97246010 eV
  energy  without entropy=    -1587.76143348  energy(sigma->0) =    -1587.86694679
```

It started from PET-OMat's structure, slightly shaken. In 13 steps F fell by 0.41 eV, E0 ended at −1587.8670 eV, and the largest force ended at 0.018 eV/Å. The cell's moment is 13.87 μB, against 22.28 without the defect. The relaxation took 390 min of wall time on 60 CPU cores.

Its atoms are Ga 1 to 19, Ce 20 to 29 and Tm 30 to 59. These are the relaxed atoms nearest to the defect, and any others that moved far, with the moments that VASP found in their spheres.

| Atom | From the defect (Å) | Offset x, y, z (Å) | Moved (Å) | Moment (μB) |
|---|---|---|---|---|
| Tm57 | 2.33 | −0.04 2.05 1.11 | 0.58 | 0.01 |
| Tm39 | 2.34 | 0.01 −2.04 1.14 | 0.58 | 0.09 |
| Tm55 | 2.63 | 0.01 0.08 −2.63 | 0.42 | 0.06 |
| Tm48 | 3.19 | 3.19 0.01 0.01 | 0.08 | 0.05 |
| Tm54 | 3.27 | −3.27 0.01 0.07 | 0.16 | 0.13 |
| Tm58 | 3.55 | 1.61 0.10 3.16 | 0.29 | 0.05 |
| Ce22 | 3.56 | −1.82 −2.60 −1.62 | 0.24 | 1.10 |
| Tm59 | 3.57 | −1.64 −0.05 3.17 | 0.29 | 0.02 |
| Ce23 | 3.58 | 1.86 −2.63 −1.56 | 0.28 | 0.54 |
| Ce28 | 3.60 | −1.93 2.61 −1.55 | 0.35 | 0.43 |
| Ce29 | 3.61 | 1.92 2.64 −1.56 | 0.34 | 0.79 |
| Ga5 | 4.31 | −3.19 −2.53 1.43 | 0.04 | −0.02 |
| Ga1 | 4.32 | 3.18 −2.53 1.45 | 0.03 | −0.01 |
| Ga13 | 4.35 | 3.23 2.54 1.44 | 0.06 | −0.02 |
| Tm46 | 5.73 | 1.55 4.76 2.78 | 0.35 | 0.09 |

E_defect − E_perfect = −1587.8670 − (−1601.9670) = 14.100 eV.

The error bar lacks the part for the sampling of k, which wasn't measured. The error bar is √(0.000² + 0.001²), which is rounded to 0.01 eV.

Against the pure elements, E_f = 14.100 + (−11.032) = 3.07 ± 0.01 eV. It becomes 3.07 + (−1.27) = 1.80 eV when Ga-rich and 3.07 + (−1.58) = 1.49 eV when Ga-poor.

### The Ga-on-Ce antisite, on site Ce1

#### Charge 0

VASP printed this energy after each step of the relaxation, in eV, and then these last iterations.

```
   1 F= -.15822123E+04 E0= -.15820828E+04  d E =-.258922E+00  mag=    16.7049
   1 F= -.15827054E+04 E0= -.15825954E+04  d E =-.158271E+04  mag=    20.3025
   2 F= -.15828091E+04 E0= -.15827017E+04  d E =-.158281E+04  mag=    20.3293
   3 F= -.15828538E+04 E0= -.15827477E+04  d E =-.158285E+04  mag=    20.2345
   4 F= -.15829000E+04 E0= -.15827945E+04  d E =-.158290E+04  mag=    19.9759
   5 F= -.15829294E+04 E0= -.15828235E+04  d E =-.158293E+04  mag=    19.7579
   6 F= -.15829534E+04 E0= -.15828469E+04  d E =-.158295E+04  mag=    19.6112
   7 F= -.15829756E+04 E0= -.15828688E+04  d E =-.158298E+04  mag=    19.6271
   8 F= -.15829889E+04 E0= -.15828826E+04  d E =-.158299E+04  mag=    19.7076
   9 F= -.15829958E+04 E0= -.15828899E+04  d E =-.158300E+04  mag=    19.7598
  10 F= -.15829983E+04 E0= -.15828926E+04  d E =-.158300E+04  mag=    19.7948
   1 F= -.15829993E+04 E0= -.15828937E+04  d E =-.211171E+00  mag=    19.8073

       N       E                     dE             d eps       ncg     rms          rms(c)
...
DAV:   5    -0.158300002505E+04    0.95260E-02   -0.30779E-02 17805   0.503E-01    0.516E-01
DAV:   6    -0.158300020538E+04   -0.18033E-03   -0.10868E-02 17610   0.219E-01    0.488E-01
DAV:   7    -0.158299967567E+04    0.52971E-03   -0.35374E-03 15030   0.144E-01    0.310E-01
DAV:   8    -0.158299939259E+04    0.28307E-03   -0.23214E-03 14925   0.130E-01    0.204E-01
DAV:   9    -0.158299936677E+04    0.25824E-04   -0.16038E-03 14685   0.939E-02    0.182E-01
DAV:  10    -0.158299933358E+04    0.33191E-04   -0.83031E-04 12075   0.771E-02
   1 F= -.15829993E+04 E0= -.15828937E+04  d E =-.211171E+00  mag=    19.8073

  free  energy   TOTEN  =     -1582.99933358 eV
  energy  without entropy=    -1582.78816214  energy(sigma->0) =    -1582.89374786
```

It started from PET-OMat's structure, slightly shaken. In 12 steps F fell by 0.79 eV, E0 ended at −1582.8937 eV, and the largest force ended at 0.035 eV/Å. The cell's moment is 19.81 μB, against 22.28 without the defect. The relaxation and the second sampling of k took 310 min of wall time on 60 CPU cores.

Its atoms are Ga 1 to 21, Ce 22 to 30 and Tm 31 to 60. These are the relaxed atoms nearest to the defect, and any others that moved far, with the moments that VASP found in their spheres.

| Atom | From the defect (Å) | Offset x, y, z (Å) | Moved (Å) | Moment (μB) |
|---|---|---|---|---|
| Ga21 (the defect's) | 0.00 | 0.00 0.00 0.00 | 0.01 | 0.00 |
| Tm58 | 3.04 | 1.17 −0.05 2.81 | 0.46 | 0.05 |
| Tm57 | 3.04 | −1.18 0.04 −2.80 | 0.44 | 0.05 |
| Tm43 | 3.07 | −1.40 2.36 1.39 | 0.28 | 0.24 |
| Tm56 | 3.08 | 1.41 −2.36 −1.38 | 0.29 | 0.24 |
| Tm44 | 3.12 | 1.40 2.41 −1.41 | 0.25 | 0.21 |
| Tm55 | 3.13 | −1.39 −2.42 1.41 | 0.26 | 0.21 |
| Ce30 | 3.21 | 3.21 0.02 0.01 | 0.03 | 1.22 |
| Ce23 | 3.21 | −3.21 −0.03 0.01 | 0.04 | 1.22 |
| Ga11 | 3.46 | 1.64 2.60 1.59 | 0.08 | −0.04 |
| Ga20 | 3.47 | −1.64 −2.61 −1.58 | 0.08 | −0.04 |
| Ga12 | 3.48 | −1.65 2.62 −1.59 | 0.11 | −0.03 |
| Ga19 | 3.50 | 1.65 −2.63 1.61 | 0.11 | −0.03 |
| Ga18 | 3.59 | 1.80 0.01 −3.11 | 0.23 | −0.02 |
| Tm47 | 5.74 | 3.12 2.28 4.25 | 0.33 | 0.14 |
| Tm41 | 5.75 | −3.12 −2.30 −4.25 | 0.32 | 0.14 |

E_defect − E_perfect = −1582.8937 − (−1601.9670) = 19.073 eV.

With the second sampling of k the same atoms gave this.

```
   1 F= -.15828118E+04 E0= -.15826878E+04  d E =-.247973E+00  mag=    18.2195
```

There the difference is −1582.6878 − (−1601.8409) = 19.153 eV, which is the one used, as that mesh is denser. The error bar is √(0.080² + 0.000²), which is rounded to 0.08 eV.

Against the pure elements, E_f = 19.153 − (−11.032) + (−30.599) = −0.41 ± 0.08 eV. It becomes −0.41 − (−1.27) + (0.06) = 0.92 eV when Ga-rich and −0.41 − (−1.58) + (0.06) = 1.23 eV when Ga-poor.

### The Ga-on-Tm antisite, on site Tm3

#### Charge 0

VASP printed this energy after each step of the relaxation, in eV, and then these last iterations.

```
   1 F= -.15786028E+04 E0= -.15785123E+04  d E =-.180916E+00  mag=    21.4017
   1 F= -.15787335E+04 E0= -.15786435E+04  d E =-.157873E+04  mag=    21.5361
   2 F= -.15788112E+04 E0= -.15787216E+04  d E =-.157881E+04  mag=    21.6365
   3 F= -.15788332E+04 E0= -.15787434E+04  d E =-.157883E+04  mag=    21.6892
   4 F= -.15788533E+04 E0= -.15787629E+04  d E =-.157885E+04  mag=    21.7441
   5 F= -.15788632E+04 E0= -.15787724E+04  d E =-.157886E+04  mag=    21.7594
   6 F= -.15788694E+04 E0= -.15787783E+04  d E =-.157887E+04  mag=    21.7995
   7 F= -.15788735E+04 E0= -.15787823E+04  d E =-.157887E+04  mag=    21.7849
   8 F= -.15788771E+04 E0= -.15787858E+04  d E =-.157888E+04  mag=    21.7545
   1 F= -.15788793E+04 E0= -.15787880E+04  d E =-.182655E+00  mag=    21.7327

       N       E                     dE             d eps       ncg     rms          rms(c)
...
DAV:   6    -0.157888079113E+04    0.11336E-02   -0.45840E-02 17745   0.513E-01    0.919E-01
DAV:   7    -0.157887949968E+04    0.12914E-02   -0.93130E-03 17025   0.272E-01    0.651E-01
DAV:   8    -0.157887955789E+04   -0.58213E-04   -0.98135E-03 17400   0.269E-01    0.554E-01
DAV:   9    -0.157887948926E+04    0.68628E-04   -0.76896E-03 18000   0.206E-01    0.419E-01
DAV:  10    -0.157887935448E+04    0.13479E-03   -0.26123E-03 14265   0.119E-01    0.256E-01
DAV:  11    -0.157887933712E+04    0.17353E-04   -0.84090E-04 11310   0.716E-02
   1 F= -.15788793E+04 E0= -.15787880E+04  d E =-.182655E+00  mag=    21.7327

  free  energy   TOTEN  =     -1578.87933712 eV
  energy  without entropy=    -1578.69668202  energy(sigma->0) =    -1578.78800957
```

It started from PET-OMat's structure, slightly shaken. In 10 steps F fell by 0.28 eV, E0 ended at −1578.7880 eV, and the largest force ended at 0.027 eV/Å. The cell's moment is 21.73 μB, against 22.28 without the defect. The relaxation and the second sampling of k took 209 min of wall time on 60 CPU cores.

Its atoms are Ga 1 to 21, Ce 22 to 31 and Tm 32 to 60. These are the relaxed atoms nearest to the defect, and any others that moved far, with the moments that VASP found in their spheres.

| Atom | From the defect (Å) | Offset x, y, z (Å) | Moved (Å) | Moment (μB) |
|---|---|---|---|---|
| Ga21 (the defect's) | 0.00 | 0.00 0.00 0.00 | 0.01 | 0.02 |
| Tm50 | 3.07 | 1.39 0.01 −2.74 | 0.29 | 0.29 |
| Tm51 | 3.08 | −1.38 −0.03 2.75 | 0.29 | 0.29 |
| Tm55 | 3.09 | 3.09 −0.04 0.08 | 0.12 | 0.14 |
| Tm60 | 3.09 | −3.09 0.03 −0.06 | 0.12 | 0.13 |
| Tm59 | 3.11 | −1.34 2.42 −1.42 | 0.28 | 0.15 |
| Tm46 | 3.11 | 1.35 2.42 1.40 | 0.28 | 0.15 |
| Tm41 | 3.11 | −1.35 −2.43 −1.39 | 0.28 | 0.15 |
| Tm58 | 3.11 | 1.34 −2.43 1.42 | 0.29 | 0.15 |
| Ga19 | 3.46 | −1.64 0.01 −3.04 | 0.17 | −0.05 |
| Ga12 | 3.47 | 1.64 −0.02 3.06 | 0.17 | −0.06 |
| Ga14 | 3.49 | −1.68 2.67 1.49 | 0.17 | −0.04 |
| Ga1 | 3.49 | 1.68 −2.68 −1.49 | 0.17 | −0.04 |
| Ga13 | 3.50 | 1.67 2.69 −1.48 | 0.18 | −0.04 |

E_defect − E_perfect = −1578.7880 − (−1601.9670) = 23.179 eV.

With the second sampling of k the same atoms gave this.

```
   1 F= -.15788511E+04 E0= -.15787538E+04  d E =-.194649E+00  mag=    21.9213
```

There the difference is −1578.7538 − (−1601.8409) = 23.087 eV, which is the one used, as that mesh is denser. The error bar is √(0.092² + 0.001²), which is rounded to 0.09 eV.

Against the pure elements, E_f = 23.087 − (−11.032) + (−34.875) = −0.76 ± 0.09 eV. It becomes −0.76 − (−1.27) + (−0.14) = 0.37 eV when Ga-rich and −0.76 − (−1.58) + (0.06) = 0.88 eV when Ga-poor.

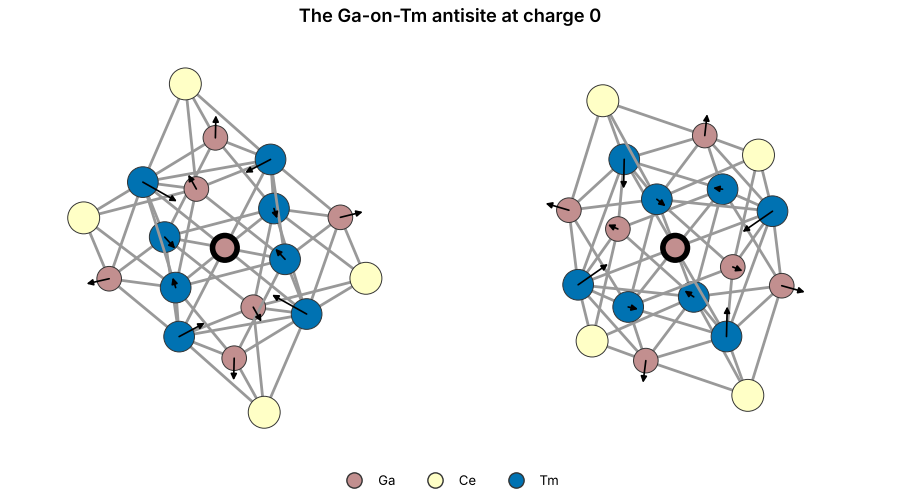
The relaxed atoms within 5.2 Å of the Ga-on-Tm antisite at charge 0, in two views. The defect's own atom has a thick black ring. An arrow starts at an atom's new place and shows the move that brought it there, 4 times enlarged, where that is over 0.1 Å.

### The Ce vacancy, on site Ce1

#### Charge 0

VASP printed this energy after each step of the relaxation, in eV, and then these last iterations.

```
   1 F= -.15698956E+04 E0= -.15697817E+04  d E =-.227769E+00  mag=    18.6680
   1 F= -.15701953E+04 E0= -.15700995E+04  d E =-.157020E+04  mag=    19.7131
   2 F= -.15702605E+04 E0= -.15701632E+04  d E =-.157026E+04  mag=    19.8199
   3 F= -.15702882E+04 E0= -.15701914E+04  d E =-.157029E+04  mag=    19.8535
   4 F= -.15703077E+04 E0= -.15702119E+04  d E =-.157031E+04  mag=    19.8658
   5 F= -.15703329E+04 E0= -.15702358E+04  d E =-.157033E+04  mag=    19.8991
   6 F= -.15703436E+04 E0= -.15702464E+04  d E =-.157034E+04  mag=    19.8924
   7 F= -.15703610E+04 E0= -.15702623E+04  d E =-.157036E+04  mag=    19.9256
   1 F= -.15703615E+04 E0= -.15702626E+04  d E =-.197879E+00  mag=    19.9318

       N       E                     dE             d eps       ncg     rms          rms(c)
DAV:   1    -0.157036152825E+04   -0.15704E+04   -0.12238E-03 10170   0.711E-02    0.218E-01
DAV:   2    -0.157036370724E+04   -0.21790E-02   -0.11229E-02 12795   0.141E-01    0.979E-01
DAV:   3    -0.157036108143E+04    0.26258E-02   -0.83119E-03 12495   0.122E-01    0.711E-02
DAV:   4    -0.157036149578E+04   -0.41434E-03   -0.68317E-04 10545   0.377E-02    0.488E-02
DAV:   5    -0.157036154563E+04   -0.49853E-04   -0.12840E-04  8070   0.190E-02
   1 F= -.15703615E+04 E0= -.15702626E+04  d E =-.197879E+00  mag=    19.9318

  free  energy   TOTEN  =     -1570.36154563 eV
  energy  without entropy=    -1570.16366631  energy(sigma->0) =    -1570.26260597
```

It started from PET-OMat's structure, slightly shaken. In 9 steps F fell by 0.47 eV, E0 ended at −1570.2626 eV, and the largest force ended at 0.079 eV/Å. The cell's moment is 19.93 μB, against 22.28 without the defect. The relaxation took 390 min of wall time on 60 CPU cores.

Its atoms are Ga 1 to 20, Ce 21 to 29 and Tm 30 to 59. These are the relaxed atoms nearest to the defect, and any others that moved far, with the moments that VASP found in their spheres.

| Atom | From the defect (Å) | Offset x, y, z (Å) | Moved (Å) | Moment (μB) |
|---|---|---|---|---|
| Tm55 | 2.99 | 1.34 −2.30 −1.36 | 0.37 | 0.26 |
| Tm42 | 3.01 | −1.36 2.31 1.37 | 0.36 | 0.23 |
| Tm56 | 3.02 | −1.24 0.04 −2.76 | 0.40 | 0.09 |
| Tm57 | 3.03 | 1.23 −0.04 2.77 | 0.41 | 0.05 |
| Tm43 | 3.06 | 1.36 2.37 −1.38 | 0.32 | 0.24 |
| Tm54 | 3.07 | −1.39 −2.38 1.37 | 0.29 | 0.21 |
| Ce29 | 3.27 | 3.27 0.03 0.02 | 0.09 | 1.26 |
| Ce22 | 3.29 | −3.29 −0.01 −0.05 | 0.12 | 1.14 |
| Ga11 | 3.47 | 1.66 2.60 1.60 | 0.09 | −0.04 |
| Ga20 | 3.47 | −1.68 −2.59 −1.58 | 0.11 | −0.04 |
| Ga19 | 3.47 | 1.66 −2.61 1.58 | 0.10 | −0.04 |
| Ga12 | 3.48 | −1.68 2.60 −1.59 | 0.11 | −0.04 |
| Ga17 | 3.53 | −1.74 −0.04 3.08 | 0.17 | −0.02 |
| Ga18 | 3.54 | 1.74 0.03 −3.08 | 0.16 | −0.02 |

E_defect − E_perfect = −1570.2626 − (−1601.9670) = 31.704 eV.

The error bar lacks the part for the sampling of k, which wasn't measured. The error bar is √(0.000² + 0.026²), which is rounded to 0.03 eV.

Against the pure elements, E_f = 31.704 + (−30.599) = 1.11 ± 0.03 eV. It becomes 1.11 + (0.06) = 1.17 eV when Ga-rich and 1.11 + (0.06) = 1.17 eV when Ga-poor.

### The Ce-on-Tm antisite, on site Tm1

#### Charge 0

VASP printed this energy after each step of the relaxation, in eV, and then these last iterations.

```
   1 F= -.15975007E+04 E0= -.15973947E+04  d E =-.211971E+00  mag=    21.4991
   1 F= -.15975895E+04 E0= -.15974837E+04  d E =-.159759E+04  mag=    22.7544
   2 F= -.15976187E+04 E0= -.15975132E+04  d E =-.159762E+04  mag=    23.0409
   3 F= -.15976254E+04 E0= -.15975196E+04  d E =-.159763E+04  mag=    23.0381
   4 F= -.15976287E+04 E0= -.15975230E+04  d E =-.159763E+04  mag=    23.0879
   5 F= -.15976309E+04 E0= -.15975255E+04  d E =-.159763E+04  mag=    23.1197
   6 F= -.15976324E+04 E0= -.15975271E+04  d E =-.159763E+04  mag=    23.1469
   7 F= -.15976331E+04 E0= -.15975277E+04  d E =-.159763E+04  mag=    23.1292
   1 F= -.15976366E+04 E0= -.15975320E+04  d E =-.209200E+00  mag=    23.1438

       N       E                     dE             d eps       ncg     rms          rms(c)
...
DAV:   6    -0.159763559386E+04   -0.56755E-03   -0.98681E-03 16170   0.192E-01    0.532E-01
DAV:   7    -0.159763529540E+04    0.29846E-03   -0.30903E-03 14580   0.129E-01    0.282E-01
DAV:   8    -0.159763572511E+04   -0.42970E-03   -0.26404E-03 15000   0.108E-01    0.279E-01
DAV:   9    -0.159763608307E+04   -0.35796E-03   -0.17251E-03 13575   0.873E-02    0.222E-01
DAV:  10    -0.159763667998E+04   -0.59691E-03   -0.12067E-03 12015   0.617E-02    0.226E-01
DAV:  11    -0.159763664737E+04    0.32611E-04   -0.13426E-04  8535   0.338E-02
   1 F= -.15976366E+04 E0= -.15975320E+04  d E =-.209200E+00  mag=    23.1438

  free  energy   TOTEN  =     -1597.63664737 eV
  energy  without entropy=    -1597.42744747  energy(sigma->0) =    -1597.53204742
```

It started from PET-OMat's structure, slightly shaken. In 9 steps F fell by 0.14 eV, E0 ended at −1597.5321 eV, and the largest force ended at 0.042 eV/Å. The cell's moment is 23.15 μB, against 22.28 without the defect. The relaxation and the second sampling of k took 257 min of wall time on 60 CPU cores.

Its atoms are Ga 1 to 20, Ce 21 to 31 and Tm 32 to 60. These are the relaxed atoms nearest to the defect, and any others that moved far, with the moments that VASP found in their spheres.

| Atom | From the defect (Å) | Offset x, y, z (Å) | Moved (Å) | Moment (μB) |
|---|---|---|---|---|
| Ce31 (the defect's) | 0.00 | 0.00 0.00 0.00 | 0.08 | 1.08 |
| Ga20 | 3.07 | 0.00 0.00 −3.07 | 0.10 | −0.04 |
| Ga17 | 3.08 | −0.02 2.61 1.63 | 0.07 | −0.03 |
| Ga5 | 3.08 | −0.01 −2.61 1.63 | 0.07 | −0.03 |
| Ga19 | 3.24 | 3.23 0.00 0.15 | 0.06 | −0.05 |
| Ga3 | 3.25 | −3.25 0.00 0.14 | 0.06 | −0.06 |
| Ce23 | 3.28 | 1.59 −2.51 −1.39 | 0.05 | 1.28 |
| Ce29 | 3.29 | 1.59 2.51 −1.40 | 0.04 | 1.28 |
| Ce22 | 3.29 | −1.61 2.52 −1.39 | 0.04 | 1.28 |
| Ce26 | 3.30 | −1.61 −2.52 −1.39 | 0.04 | 1.29 |
| Tm36 | 3.35 | −1.60 0.00 2.95 | 0.08 | 0.10 |
| Tm60 | 3.38 | 1.59 0.00 2.98 | 0.05 | 0.10 |
| Tm33 | 4.33 | −3.20 0.00 −2.92 | 0.02 | 0.32 |
| Tm56 | 4.34 | 3.19 0.00 −2.94 | 0.05 | 0.32 |

E_defect − E_perfect = −1597.5321 − (−1601.9670) = 4.435 eV.

With the second sampling of k the same atoms gave this.

```
   1 F= -.15976042E+04 E0= -.15974971E+04  d E =-.214340E+00  mag=    21.2049
```

There the difference is −1597.4971 − (−1601.8409) = 4.344 eV, which is the one used, as that mesh is denser. The error bar is √(0.091² + 0.000²), which is rounded to 0.09 eV.

Against the pure elements, E_f = 4.344 − (−30.599) + (−34.875) = 0.07 ± 0.09 eV. It becomes 0.07 − (0.06) + (−0.14) = −0.14 eV when Ga-rich and 0.07 − (0.06) + (0.06) = 0.07 eV when Ga-poor.

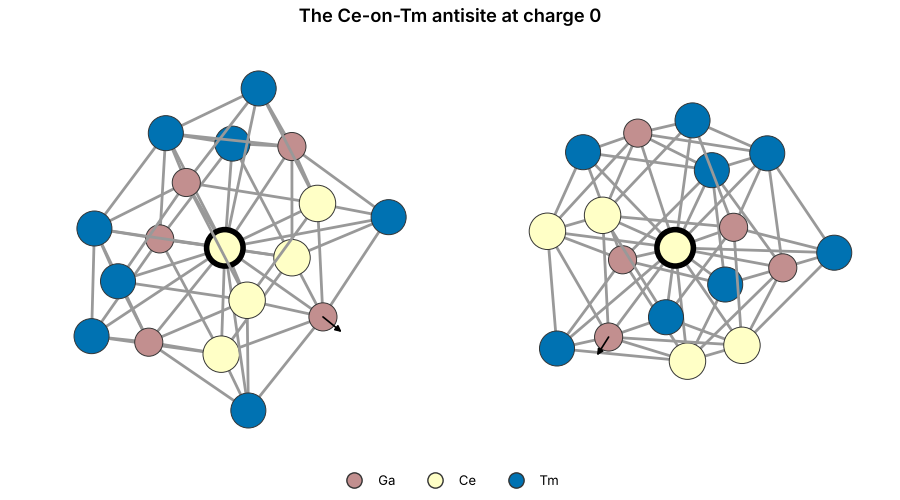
The relaxed atoms within 4.4 Å of the Ce-on-Tm antisite at charge 0, in two views. The defect's own atom has a thick black ring. An arrow starts at an atom's new place and shows the move that brought it there, 6 times enlarged, where that is over 0.1 Å.

### The Tm vacancy, on site Tm1

#### Charge 0

VASP printed this energy after each step of the relaxation, in eV, and then these last iterations.

```
   1 F= -.15655282E+04 E0= -.15654142E+04  d E =-.227843E+00  mag=    13.9520
   1 F= -.15658010E+04 E0= -.15656925E+04  d E =-.217127E+00  mag=    15.0294
   1 F= -.15659631E+04 E0= -.15658622E+04  d E =-.201893E+00  mag=    16.3701
   1 F= -.15660084E+04 E0= -.15659104E+04  d E =-.195949E+00  mag=    16.7097

       N       E                     dE             d eps       ncg     rms          rms(c)
...
DAV:  16    -0.156600648882E+04   -0.50515E-03   -0.65860E-03 14235   0.149E-01    0.599E-01
DAV:  17    -0.156600759691E+04   -0.11081E-02   -0.10103E-02 14220   0.165E-01    0.503E-01
DAV:  18    -0.156600760206E+04   -0.51457E-05   -0.64611E-03 14085   0.140E-01    0.320E-01
DAV:  19    -0.156600812036E+04   -0.51830E-03   -0.31549E-03 13605   0.106E-01    0.190E-01
DAV:  20    -0.156600829644E+04   -0.17608E-03   -0.11885E-03 12540   0.628E-02    0.181E-01
DAV:  21    -0.156600841205E+04   -0.11562E-03   -0.80806E-04 10545   0.551E-02
   1 F= -.15660084E+04 E0= -.15659104E+04  d E =-.195949E+00  mag=    16.7097

  free  energy   TOTEN  =     -1566.00841205 eV
  energy  without entropy=    -1565.81246350  energy(sigma->0) =    -1565.91043778
```

It started from PET-OMat's structure, slightly shaken. In 4 steps F fell by 0.48 eV, E0 ended at −1565.9104 eV, and the largest force ended at 0.192 eV/Å. The cell's moment is 16.72 μB, against 22.28 without the defect. The relaxation took 390 min of wall time on 60 CPU cores.

Its atoms are Ga 1 to 20, Ce 21 to 30 and Tm 31 to 59. These are the relaxed atoms nearest to the defect, and any others that moved far, with the moments that VASP found in their spheres.

| Atom | From the defect (Å) | Offset x, y, z (Å) | Moved (Å) | Moment (μB) |
|---|---|---|---|---|
| Ce23 | 2.74 | 1.34 −2.01 −1.30 | 0.63 | 1.01 |
| Tm35 | 2.77 | −1.50 0.01 2.33 | 0.63 | 0.02 |
| Ce22 | 2.79 | −1.32 2.09 −1.30 | 0.56 | 1.04 |
| Tm59 | 2.93 | 1.56 0.01 2.47 | 0.48 | 0.00 |
| Ga5 | 2.94 | −0.01 −2.53 1.50 | 0.05 | −0.01 |
| Ga17 | 2.97 | 0.05 2.55 1.51 | 0.05 | −0.02 |
| Ce26 | 2.98 | −1.48 −2.19 −1.38 | 0.39 | 1.09 |
| Ce29 | 3.02 | 1.52 2.20 −1.41 | 0.37 | 1.11 |
| Ga20 | 3.22 | 0.01 0.01 −3.22 | 0.18 | −0.03 |
| Ga3 | 3.40 | −3.40 0.01 0.00 | 0.23 | −0.04 |
| Ga19 | 3.42 | 3.42 −0.01 −0.02 | 0.25 | −0.04 |
| Tm34 | 4.40 | −3.27 2.57 1.43 | 0.11 | 0.06 |
| Tm40 | 4.41 | 3.28 −2.57 1.44 | 0.10 | 0.04 |
| Tm57 | 4.43 | 3.30 2.58 1.44 | 0.12 | 0.14 |
| Tm55 | 4.73 | 3.52 0.00 −3.16 | 0.38 | 0.18 |

E_defect − E_perfect = −1565.9104 − (−1601.9670) = 36.057 eV.

The error bar lacks the part for the sampling of k, which wasn't measured. The error bar is √(0.000² + 0.480²), which is rounded to 0.48 eV.

Against the pure elements, E_f = 36.057 + (−34.875) = 1.18 ± 0.48 eV. It becomes 1.18 + (−0.14) = 1.04 eV when Ga-rich and 1.18 + (0.06) = 1.24 eV when Ga-poor.

### The Tm-on-Ga antisite, on site Ga1

#### Charge 0

VASP printed this energy after each step of the relaxation, in eV, and then these last iterations.

```
   1 F= -.16230887E+04 E0= -.16229776E+04  d E =-.222220E+00  mag=    17.7582
   1 F= -.16232318E+04 E0= -.16231210E+04  d E =-.162323E+04  mag=    18.0654
   2 F= -.16232908E+04 E0= -.16231800E+04  d E =-.162329E+04  mag=    18.1412
   3 F= -.16233163E+04 E0= -.16232058E+04  d E =-.162332E+04  mag=    18.1492
   4 F= -.16233568E+04 E0= -.16232479E+04  d E =-.162336E+04  mag=    17.9706
   5 F= -.16233711E+04 E0= -.16232624E+04  d E =-.162337E+04  mag=    17.9450
   6 F= -.16233894E+04 E0= -.16232806E+04  d E =-.162339E+04  mag=    17.8470
   7 F= -.16233941E+04 E0= -.16232854E+04  d E =-.162339E+04  mag=    17.7952
   8 F= -.16233969E+04 E0= -.16232880E+04  d E =-.162340E+04  mag=    17.8434
   9 F= -.16233986E+04 E0= -.16232899E+04  d E =-.162340E+04  mag=    17.8590
   1 F= -.16233997E+04 E0= -.16232912E+04  d E =-.216919E+00  mag=    17.8369

       N       E                     dE             d eps       ncg     rms          rms(c)
...
DAV:   5    -0.162339994342E+04    0.96768E-02   -0.52579E-02 20100   0.580E-01    0.671E-01
DAV:   6    -0.162340004409E+04   -0.10067E-03   -0.13354E-02 17250   0.264E-01    0.469E-01
DAV:   7    -0.162339983118E+04    0.21290E-03   -0.46038E-03 14910   0.172E-01    0.372E-01
DAV:   8    -0.162339967182E+04    0.15936E-03   -0.24244E-03 16305   0.122E-01    0.255E-01
DAV:   9    -0.162339965473E+04    0.17089E-04   -0.16142E-03 14850   0.113E-01    0.183E-01
DAV:  10    -0.162339968351E+04   -0.28782E-04   -0.67109E-04 11460   0.719E-02
   1 F= -.16233997E+04 E0= -.16232912E+04  d E =-.216919E+00  mag=    17.8369

  free  energy   TOTEN  =     -1623.39968351 eV
  energy  without entropy=    -1623.18276437  energy(sigma->0) =    -1623.29122394
```

It started from PET-OMat's structure, slightly shaken. In 11 steps F fell by 0.31 eV, E0 ended at −1623.2912 eV, and the largest force ended at 0.023 eV/Å. The cell's moment is 17.83 μB, against 22.28 without the defect. The relaxation took 390 min of wall time on 60 CPU cores.

Its atoms are Ga 1 to 19, Ce 20 to 29 and Tm 30 to 60. These are the relaxed atoms nearest to the defect, and any others that moved far, with the moments that VASP found in their spheres.

| Atom | From the defect (Å) | Offset x, y, z (Å) | Moved (Å) | Moment (μB) |
|---|---|---|---|---|
| Tm54 (the defect's) | 0.00 | 0.00 0.00 0.00 | 0.19 | 0.04 |
| Tm42 | 3.14 | 0.00 2.77 −1.47 | 0.26 | 0.19 |
| Tm55 | 3.14 | 0.02 −2.77 −1.47 | 0.26 | 0.17 |
| Tm50 | 3.17 | 0.07 −0.01 3.17 | 0.10 | 0.18 |
| Ce28 | 3.19 | 1.76 −0.02 −2.66 | 0.23 | −0.83 |
| Ce21 | 3.26 | −1.63 0.03 −2.82 | 0.07 | 1.05 |
| Tm52 | 3.28 | −1.58 2.41 1.57 | 0.14 | 0.08 |
| Tm60 | 3.31 | 1.64 −2.46 1.50 | 0.14 | 0.12 |
| Tm34 | 3.36 | −1.56 −2.51 1.59 | 0.04 | 0.09 |
| Tm47 | 3.38 | 1.61 2.56 1.52 | 0.10 | 0.08 |
| Tm33 | 3.55 | −3.55 −0.01 0.19 | 0.39 | 0.18 |
| Tm58 | 3.61 | 3.60 0.01 0.20 | 0.41 | −0.01 |
| Ga3 | 4.18 | −3.10 −2.52 −1.25 | 0.07 | −0.05 |
| Ga15 | 4.23 | −3.14 2.54 −1.25 | 0.03 | −0.05 |
| Tm59 | 5.84 | 4.81 −2.85 1.67 | 0.31 | 0.11 |

On the way, 1 of the magnetic ions' moments turned over, so this energy also has that change of spin order in it.

E_defect − E_perfect = −1623.2912 − (−1601.9670) = −21.324 eV.

The error bar lacks the part for the sampling of k, which wasn't measured. The error bar is √(0.000² + 0.001²), which is rounded to 0.01 eV.

Against the pure elements, E_f = −21.324 + (−11.032) − (−34.875) = 2.52 ± 0.01 eV. It becomes 2.52 + (−1.27) − (−0.14) = 1.40 eV when Ga-rich and 2.52 + (−1.58) − (0.06) = 0.88 eV when Ga-poor.

### The Tm-on-Ce antisite, on site Ce1

#### Charge 0

VASP printed this energy after each step of the relaxation, in eV, and then these last iterations.

```
   1 F= -.16061300E+04 E0= -.16060275E+04  d E =-.204979E+00  mag=    20.1665

       N       E                     dE             d eps       ncg     rms          rms(c)
...
DAV:  95    -0.160613225927E+04   -0.25720E-02   -0.15118E-02 14820   0.245E-01    0.959E-01
DAV:  96    -0.160613358345E+04   -0.13242E-02   -0.92236E-03 15690   0.187E-01    0.103E+00
DAV:  97    -0.160613229103E+04    0.12924E-02   -0.96924E-03 15450   0.168E-01    0.901E-01
DAV:  98    -0.160612922834E+04    0.30627E-02   -0.82572E-03 15210   0.141E-01    0.880E-01
DAV:  99    -0.160612998288E+04   -0.75454E-03   -0.96991E-04 12795   0.667E-02    0.882E-01
DAV: 100    -0.160612998717E+04   -0.42923E-05   -0.16250E-04  9675   0.290E-02
   1 F= -.16061300E+04 E0= -.16060275E+04  d E =-.204979E+00  mag=    20.1665

  free  energy   TOTEN  =     -1606.12998717 eV
  energy  without entropy=    -1605.92500784  energy(sigma->0) =    -1606.02749751
```

It started from PET-OMat's structure, slightly shaken. In 1 steps F fell by 0.00 eV, E0 ended at −1606.0275 eV, and the largest force ended at 0.481 eV/Å. The relaxation hadn't ended, with about 0.06 eV still to gain, so the energy is an upper bound. The cell's moment is 20.26 μB, against 22.28 without the defect. The relaxation took 390 min of wall time on 60 CPU cores.

Its atoms are Ga 1 to 20, Ce 21 to 29 and Tm 30 to 60. These are the relaxed atoms nearest to the defect, and any others that moved far, with the moments that VASP found in their spheres.

| Atom | From the defect (Å) | Offset x, y, z (Å) | Moved (Å) | Moment (μB) |
|---|---|---|---|---|
| Tm54 (the defect's) | 0.00 | 0.00 0.00 0.00 | 0.07 | 0.37 |
| Tm57 | 3.29 | −1.57 −0.01 −2.89 | 0.01 | 0.11 |
| Ga12 | 3.29 | −1.54 2.51 −1.48 | 0.04 | −0.04 |
| Ga20 | 3.32 | −1.55 −2.55 −1.44 | 0.05 | −0.04 |
| Tm56 | 3.32 | 1.64 −2.52 −1.41 | 0.04 | 0.27 |
| Tm43 | 3.34 | 1.63 2.54 −1.44 | 0.02 | 0.24 |
| Tm42 | 3.34 | −1.56 2.52 1.55 | 0.02 | 0.27 |
| Ga18 | 3.35 | 1.62 0.00 −2.93 | 0.02 | −0.03 |
| Tm55 | 3.36 | −1.57 −2.54 1.55 | 0.02 | 0.26 |
| Ce22 | 3.39 | −3.38 −0.01 0.06 | 0.24 | 1.17 |
| Ga11 | 3.40 | 1.61 2.52 1.61 | 0.02 | −0.04 |
| Ga19 | 3.41 | 1.62 −2.55 1.58 | 0.03 | −0.04 |
| Ga17 | 3.42 | −1.55 −0.01 3.05 | 0.04 | −0.03 |
| Tm58 | 3.43 | 1.62 −0.01 3.02 | 0.01 | 0.09 |

E_defect − E_perfect = −1606.0275 − (−1601.9670) = −4.061 eV.

The error bar lacks the part for the sampling of k, which wasn't measured. The error bar is √(0.000² + 0.057²), which is rounded to 0.06 eV.

Against the pure elements, E_f = −4.061 + (−30.599) − (−34.875) = 0.22 ± 0.06 eV. It becomes 0.22 + (0.06) − (−0.14) = 0.42 eV when Ga-rich and 0.22 + (0.06) − (0.06) = 0.22 eV when Ga-poor.

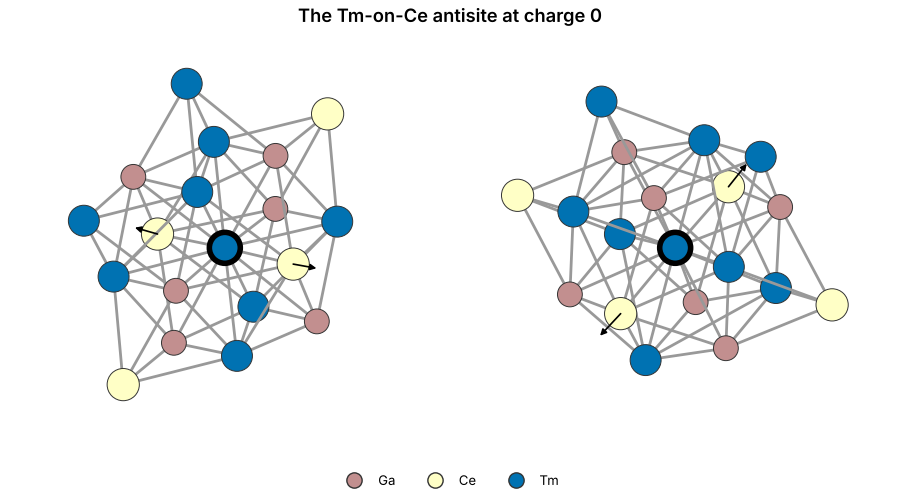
The relaxed atoms within 5.2 Å of the Tm-on-Ce antisite at charge 0, in two views. The defect's own atom has a thick black ring. An arrow starts at an atom's new place and shows the move that brought it there, 5 times enlarged, where that is over 0.1 Å.

## All the formation energies

| Defect | Ga-rich (eV) | Ga-poor (eV) | Error bar (eV) |
|---|---|---|---|
| Ga vacancy | 1.80 | 1.49 | 0.01 |
| Ga-on-Ce antisite | 0.92 | 1.23 | 0.08 |
| Ga-on-Tm antisite | 0.37 | 0.88 | 0.09 |
| Ce vacancy | 1.17 | 1.17 | 0.03 |
| Ce-on-Tm antisite | −0.14 | 0.07 | 0.09 |
| Tm vacancy | 1.04 | 1.24 | 0.48 |
| Tm-on-Ga antisite | 1.40 | 0.88 | 0.01 |
| Tm-on-Ce antisite | 0.42 | 0.22 | 0.06 |

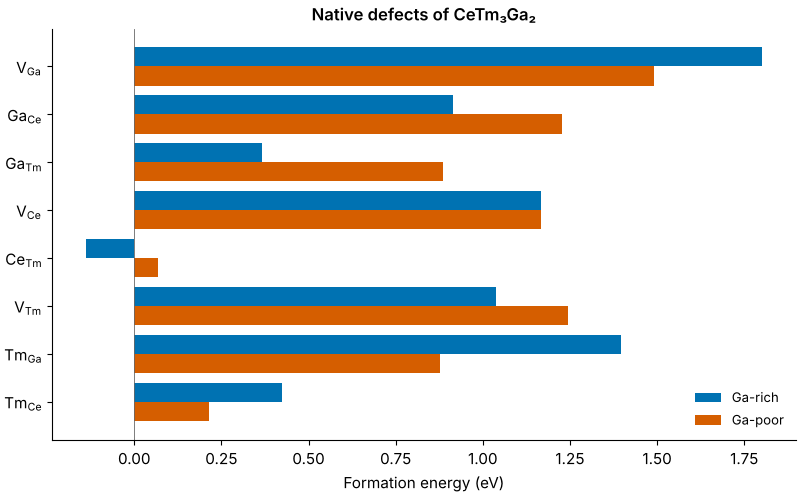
Each defect's formation energy under Ga-rich and Ga-poor conditions. V is a vacancy. A pair of elements is an atom of the first on a site of the second.

## Disorder that keeps the composition

A set of defects that keeps the composition has an energy that depends on no chemical potential. Its members are far apart. In its error bar their changes with k add with their signs.

| Set | Defects | Their E_f against the pure elements (eV) | Sum (eV) | For each defect (eV) |
|---|---|---|---|---|
| Ce–Tm exchange | Ce-on-Tm antisite, Tm-on-Ce antisite | (0.07) + (0.22) | 0.28 ± 0.11 | 0.14 |
| Ga–Tm exchange | Ga-on-Tm antisite, Tm-on-Ga antisite | (−0.76) + (2.52) | 1.76 ± 0.10 | 0.88 |
| Schottky set | Ce vacancy, 2 × Ga vacancy, 3 × Tm vacancy | (1.11) + 2 × (3.07) + 3 × (1.18), with 6 atoms returned to the crystal at −0.484 each | 7.88 ± 1.45 | 1.31 |

## Limits

The supercell has 60 atoms, and no larger one was tried. Each kind was calculated on one site, from one start. Clusters and impurities are left out, so the cheapest defect is only that among defects of single atoms. The diagrams, the sets and the equilibrium lack the Ce-on-Ga antisite at 0, for which no run reached a usable energy. Of the 8 states that count, 1 hadn't finished relaxing. In 1 of the others the energy had nearly stopped falling, but a force of over 0.1 eV/Å was left. The Ce-on-Ga antisite has no usable state. The error bars cover the k-points, and the unfinished relaxation, and leave out the cell's size, the functional and any lower minimum that no start found. With 4f in the core, Tm can't change that shell's filling, so there are no 4f levels, and that shell's own moment is left out. Only one of the polymorph's orderings was used, and it stands for orderings with under 1% of the weight at 300 K. The ions' moments start parallel. No Hubbard term is added.
